# The melt: density, structure, diffusion, conductivity and viscosity: Na9CaCu9Hg6Pd2Br36, polymorph F1

The nominal charges in Na9CaCu9Hg6Pd2Br36 are Na +1, Ca +2, Cu +1, Hg +2, Pd +2 and Br -1.

Classical molecular dynamics of the melt in a learned interatomic potential, with diffusion from mean squared displacements and viscosity from the Green–Kubo relation. A melt has no memory of a polymorph, so this holds for the composition. The box holds 252 atoms for 82 ps, so the melt cannot part into two liquids or lose a gas as a real one might, and diffusion in so small a box is somewhat too slow. The nuclei are classical, and the potential has no explicit electrons.

A box of 252 atoms was melted at 1155 K and drawn out into a cube. Copies were run at 1.05, 1.2 and 1.35 times 650 K, a working value that was set from the runs on polymorph F1 and is not a melting point. Each settled for 12 ps and was measured for 20 ps at zero pressure, and then ran for 50 ps at its mean volume with a weak thermostat. The time step was 3 fs.

A run is left out if it swelled to over 2.5 times the volume of the crystal at rest, as when something boils off, or if its volume drifted steadily by over 6% from the first three tenths of the measured stretch to the last three. So is any run hotter than one that swelled.

| T (K) | Volume over the crystal's | Drift (%) | Kept |
| --- | --- | --- | --- |
| 680 | 1.20 ± 0.01 | 1.9 | yes |
| 780 | 1.24 ± 0.01 | 2.3 | yes |
| 880 | 1.27 ± 0.02 | 3.0 | yes |

## Density and heat capacity

The enthalpy is measured from the crystal at rest, whose volume is 27.42 Å³ per atom. Errors are from five blocks, and are doubled, since a melt's blocks are correlated. The density is 1.66054 × 81.140/V, where 81.140 is the mean atomic mass.

| T set (K) | T found (K) | Enthalpy (meV/atom) | V (Å³/atom) | Density (g/cm³) |
| --- | --- | --- | --- | --- |
| 680 | 679 | 240.9 ± 4.9 | 33.03 ± 0.25 | 4.079 ± 0.030 |
| 780 | 778 | 275.4 ± 4.1 | 34.00 ± 0.36 | 3.963 ± 0.042 |
| 880 | 867 | 303.6 ± 2.2 | 34.81 ± 0.58 | 3.871 ± 0.064 |

A melt that is still settling, or boiling, shows a drift. These are successive tenths of each measured stretch, as the enthalpy and V.

| Tenth | 680 K | 780 K | 880 K |
| --- | --- | --- | --- |
| 1 | 227.5, 32.50 | 271.3, 33.34 | 303.3, 34.65 |
| 2 | 238.7, 32.74 | 276.7, 33.35 | 302.3, 33.96 |
| 3 | 245.7, 32.91 | 274.3, 33.99 | 300.6, 33.96 |
| 4 | 248.4, 32.89 | 273.2, 34.03 | 308.2, 34.00 |
| 5 | 245.2, 33.42 | 279.7, 34.17 | 302.0, 34.76 |
| 6 | 245.0, 32.95 | 279.6, 34.08 | 311.6, 35.61 |
| 7 | 237.9, 32.89 | 277.2, 34.08 | 301.3, 35.57 |
| 8 | 239.8, 33.40 | 283.4, 34.83 | 299.1, 35.48 |
| 9 | 242.8, 33.67 | 274.0, 34.31 | 303.8, 35.19 |
| 10 | 238.3, 32.96 | 264.4, 33.83 | 304.0, 34.93 |

A straight line's slope is Σ (T − T̄) y / Σ (T − T̄)², with the temperatures found, and its error is from the points' errors or their scatter, whichever is larger. With y = ln V the expansion is 4.93/17689 = 279 ± 96 × 10⁻⁶/K, and with y the enthalpy the heat capacity is 5903/17689 = 0.3337 meV/K per atom, or 3.87 ± 0.33 k.

## Structure

g(r) is the density of one element's atoms at a distance r from another's, over their mean density. It was gathered in steps of 0.05 Å, and is printed in steps of 0.1 Å from the first that isn't empty.

At 680 K:

| r (Å) | Na–Na | Na–Ca | Na–Cu | Na–Br | Na–Pd | Na–Hg | Ca–Ca | Ca–Cu | Ca–Br | Ca–Pd | Ca–Hg | Cu–Cu | Cu–Br | Cu–Pd | Cu–Hg | Br–Br | Br–Pd | Br–Hg | Pd–Pd | Pd–Hg | Hg–Hg |
| --- | --- | --- | --- | --- | --- | --- | --- | --- | --- | --- | --- | --- | --- | --- | --- | --- | --- | --- | --- | --- | --- |
| 2.05 | 0 | 0 | 0 | 0 | 0 | 0 | 0 | 0 | 0 | 0 | 0 | 0 | 0.03 | 0 | 0 | 0 | 0 | 0 | 0 | 0 | 0 |
| 2.15 | 0 | 0 | 0 | 0 | 0 | 0 | 0 | 0 | 0 | 0 | 0 | 0.03 | 1.00 | 0 | 0 | 0 | 0 | 0 | 0 | 0 | 0 |
| 2.25 | 0 | 0 | 0 | 0 | 0 | 0 | 0 | 0 | 0 | 0 | 0 | 0.11 | 4.20 | 0 | 0 | 0 | 0.76 | 0.18 | 0 | 0 | 0 |
| 2.35 | 0 | 0 | 0 | 0.02 | 0 | 0 | 0 | 0 | 0 | 0 | 0 | 0.58 | 6.10 | 0 | 0 | 0 | 7.06 | 2.81 | 0 | 0 | 0 |
| 2.45 | 0 | 0 | 0.01 | 0.12 | 0 | 0 | 0 | 0 | 0 | 0 | 0 | 1.30 | 4.94 | 0.03 | 0 | 0 | 13.13 | 5.99 | 0 | 0 | 0 |
| 2.55 | 0 | 0 | 0.01 | 0.72 | 0 | 0 | 0 | 0 | 0.44 | 0 | 0 | 1.78 | 3.11 | 0.08 | 0.06 | 0 | 6.76 | 4.74 | 0 | 0 | 0 |
| 2.65 | 0 | 0 | 0.06 | 1.88 | 0 | 0 | 0 | 0 | 2.12 | 0 | 0 | 2.28 | 1.86 | 0.57 | 0.26 | 0 | 2.01 | 2.62 | 0 | 0.08 | 0 |
| 2.75 | 0 | 0 | 0.10 | 2.98 | 0.05 | 0 | 0 | 0.05 | 4.78 | 0 | 0 | 2.22 | 1.16 | 0.88 | 0.28 | 0 | 0.48 | 1.71 | 0 | 0.04 | 0 |
| 2.85 | 0 | 0 | 0.18 | 3.57 | 0.18 | 0.01 | 0 | 0.13 | 6.67 | 0 | 0 | 2.18 | 0.88 | 1.14 | 0.24 | 0 | 0.12 | 1.50 | 0 | 0.17 | 0 |
| 2.95 | 0 | 0 | 0.34 | 3.52 | 0.23 | 0.01 | 0 | 0.17 | 6.46 | 0 | 0 | 2.05 | 0.65 | 0.75 | 0.57 | 0.01 | 0.05 | 1.18 | 0 | 0.22 | 0 |
| 3.05 | 0 | 0 | 0.45 | 2.97 | 0.68 | 0.06 | 0 | 0.58 | 4.15 | 0 | 0 | 1.87 | 0.54 | 1.22 | 0.45 | 0.03 | 0.09 | 1.09 | 0 | 0.18 | 0 |
| 3.15 | 0.01 | 0 | 0.67 | 2.46 | 0.49 | 0.08 | 0 | 0.77 | 2.65 | 0.17 | 0 | 1.86 | 0.58 | 0.85 | 0.55 | 0.15 | 0.11 | 0.96 | 0 | 0.24 | 0.02 |
| 3.25 | 0.07 | 0.03 | 0.90 | 1.95 | 0.77 | 0.15 | 0 | 1.34 | 1.57 | 0.31 | 0 | 1.61 | 0.54 | 1.20 | 0.77 | 0.35 | 0.22 | 0.88 | 0 | 0.41 | 0 |
| 3.35 | 0.12 | 0.13 | 1.03 | 1.50 | 1.24 | 0.21 | 0 | 1.57 | 1.08 | 0.44 | 0 | 1.53 | 0.52 | 1.35 | 0.79 | 0.70 | 0.28 | 0.83 | 0 | 0.58 | 0.06 |
| 3.45 | 0.15 | 0.18 | 1.06 | 1.22 | 1.29 | 0.49 | 0 | 1.94 | 0.63 | 1.78 | 0.05 | 1.64 | 0.60 | 1.21 | 0.85 | 1.00 | 0.28 | 0.80 | 0 | 0.80 | 0.14 |
| 3.55 | 0.43 | 0.20 | 1.44 | 1.01 | 1.89 | 0.62 | 0 | 1.96 | 0.32 | 1.55 | 0.13 | 1.55 | 0.54 | 1.17 | 0.91 | 1.33 | 0.42 | 0.72 | 0 | 0.76 | 0.32 |
| 3.65 | 0.46 | 0.52 | 1.35 | 0.84 | 2.03 | 0.76 | 0 | 2.58 | 0.35 | 1.23 | 0 | 1.33 | 0.56 | 1.06 | 0.92 | 1.53 | 0.52 | 0.69 | 0 | 0.94 | 0.49 |
| 3.75 | 0.61 | 1.05 | 1.60 | 0.75 | 2.31 | 1.08 | 0 | 1.80 | 0.28 | 1.97 | 0.42 | 1.55 | 0.61 | 1.28 | 1.12 | 1.83 | 0.44 | 0.67 | 0 | 1.27 | 0.80 |
| 3.85 | 0.87 | 1.20 | 1.49 | 0.65 | 2.17 | 1.19 | 0 | 2.59 | 0.27 | 2.63 | 0.58 | 1.42 | 0.64 | 1.19 | 1.16 | 1.96 | 0.50 | 0.66 | 0 | 1.37 | 0.82 |
| 3.95 | 0.87 | 1.74 | 1.49 | 0.61 | 2.94 | 1.41 | 0 | 2.25 | 0.22 | 2.72 | 0.42 | 1.38 | 0.65 | 1.43 | 1.12 | 2.04 | 0.44 | 0.65 | 0 | 1.30 | 1.07 |
| 4.05 | 0.94 | 2.12 | 1.39 | 0.57 | 2.71 | 1.41 | 0 | 2.14 | 0.23 | 1.00 | 0.63 | 1.37 | 0.69 | 1.14 | 1.06 | 1.99 | 0.48 | 0.60 | 0 | 1.37 | 1.04 |
| 4.15 | 1.05 | 2.25 | 1.58 | 0.55 | 2.85 | 1.54 | 0.37 | 2.39 | 0.17 | 2.29 | 0.57 | 1.14 | 0.70 | 1.04 | 1.17 | 1.97 | 0.52 | 0.63 | 0 | 1.28 | 1.35 |
| 4.25 | 1.19 | 2.22 | 1.54 | 0.63 | 2.52 | 1.49 | 1.08 | 1.82 | 0.20 | 1.35 | 0.57 | 1.20 | 0.79 | 0.94 | 1.07 | 1.92 | 0.52 | 0.62 | 0 | 1.11 | 1.33 |
| 4.35 | 1.26 | 2.24 | 1.39 | 0.59 | 2.60 | 1.53 | 0.70 | 1.84 | 0.22 | 0.95 | 0.52 | 1.14 | 0.80 | 0.67 | 1.05 | 1.75 | 0.57 | 0.59 | 0.09 | 0.88 | 1.29 |
| 4.45 | 1.39 | 2.45 | 1.46 | 0.60 | 2.19 | 1.63 | 0.98 | 1.96 | 0.34 | 1.24 | 0.60 | 1.05 | 0.84 | 0.82 | 0.98 | 1.58 | 0.50 | 0.70 | 0 | 0.81 | 1.34 |
| 4.55 | 1.38 | 2.15 | 1.38 | 0.62 | 1.86 | 1.55 | 0.31 | 1.87 | 0.42 | 0.63 | 0.66 | 0.94 | 0.87 | 0.75 | 0.91 | 1.40 | 0.57 | 0.71 | 0 | 1.13 | 1.12 |
| 4.65 | 1.47 | 2.25 | 1.31 | 0.60 | 1.85 | 1.41 | 0 | 1.78 | 0.38 | 0.98 | 0.55 | 0.92 | 0.88 | 0.72 | 0.95 | 1.28 | 0.65 | 0.72 | 0.30 | 0.87 | 1.39 |
| 4.75 | 1.42 | 1.99 | 1.26 | 0.65 | 1.49 | 1.31 | 1.16 | 1.49 | 0.49 | 1.44 | 0.58 | 0.85 | 0.93 | 0.67 | 0.91 | 1.22 | 0.66 | 0.70 | 0.15 | 0.83 | 1.41 |
| 4.85 | 1.45 | 1.69 | 1.26 | 0.70 | 1.48 | 1.26 | 0.83 | 1.66 | 0.52 | 0.76 | 0.35 | 0.87 | 0.97 | 0.66 | 0.79 | 1.14 | 0.79 | 0.80 | 0.14 | 0.74 | 1.29 |
| 4.95 | 1.35 | 2.13 | 1.21 | 0.71 | 1.12 | 1.24 | 0.53 | 1.48 | 0.64 | 0.33 | 0.82 | 0.91 | 1.01 | 0.48 | 0.79 | 0.97 | 0.83 | 0.84 | 0.20 | 0.80 | 1.20 |
| 5.05 | 1.52 | 1.83 | 1.16 | 0.73 | 1.24 | 1.08 | 0.77 | 1.46 | 0.69 | 0.58 | 0.77 | 0.91 | 1.05 | 0.53 | 0.86 | 0.83 | 0.96 | 0.85 | 0.32 | 0.76 | 1.31 |
| 5.15 | 1.44 | 1.83 | 1.20 | 0.77 | 1.20 | 1.05 | 0.49 | 1.30 | 0.79 | 0.31 | 0.72 | 0.77 | 1.06 | 0.56 | 0.90 | 0.73 | 1.02 | 0.93 | 0.19 | 0.85 | 1.36 |
| 5.25 | 1.41 | 1.81 | 1.00 | 0.85 | 1.01 | 1.09 | 0 | 1.24 | 0.86 | 0.42 | 0.67 | 0.83 | 1.07 | 0.58 | 0.89 | 0.69 | 1.14 | 0.92 | 0.35 | 0.91 | 1.23 |
| 5.35 | 1.41 | 1.56 | 0.90 | 0.90 | 0.90 | 0.98 | 0.46 | 1.19 | 1.01 | 0.51 | 0.42 | 0.82 | 1.12 | 0.67 | 0.76 | 0.66 | 1.26 | 1.01 | 0.45 | 0.79 | 1.10 |
| 5.45 | 1.30 | 1.66 | 0.90 | 0.96 | 0.74 | 0.93 | 0.66 | 0.82 | 1.08 | 0.27 | 0.66 | 0.81 | 1.15 | 0.66 | 0.82 | 0.67 | 1.26 | 1.02 | 0.77 | 0.79 | 1.19 |
| 5.55 | 1.25 | 1.29 | 0.87 | 0.98 | 0.74 | 0.92 | 0 | 0.92 | 1.14 | 0.63 | 0.48 | 0.87 | 1.20 | 0.86 | 0.91 | 0.66 | 1.41 | 1.14 | 1.00 | 0.71 | 1.10 |
| 5.65 | 1.21 | 1.52 | 0.85 | 1.09 | 0.72 | 0.93 | 0 | 0.84 | 1.10 | 0.31 | 0.41 | 0.93 | 1.21 | 0.81 | 0.97 | 0.67 | 1.49 | 1.20 | 0.97 | 0.83 | 1.18 |
| 5.75 | 1.20 | 1.21 | 0.85 | 1.06 | 0.63 | 0.84 | 0.39 | 1.00 | 1.26 | 0.44 | 0.49 | 0.89 | 1.25 | 0.75 | 0.87 | 0.72 | 1.51 | 1.22 | 1.03 | 0.83 | 0.96 |
| 5.85 | 1.22 | 0.90 | 0.82 | 1.13 | 0.82 | 0.85 | 0.19 | 0.99 | 1.25 | 0.48 | 0.73 | 0.96 | 1.25 | 0.80 | 0.92 | 0.70 | 1.45 | 1.26 | 1.47 | 0.84 | 1.12 |
| 5.95 | 1.15 | 0.98 | 0.80 | 1.16 | 0.81 | 0.78 | 0.55 | 0.96 | 1.35 | 0.37 | 0.63 | 0.93 | 1.24 | 0.86 | 0.91 | 0.73 | 1.42 | 1.23 | 1.43 | 0.78 | 1.16 |

At 780 K:

| r (Å) | Na–Na | Na–Ca | Na–Cu | Na–Br | Na–Pd | Na–Hg | Ca–Ca | Ca–Cu | Ca–Br | Ca–Pd | Ca–Hg | Cu–Cu | Cu–Br | Cu–Pd | Cu–Hg | Br–Br | Br–Pd | Br–Hg | Pd–Pd | Pd–Hg | Hg–Hg |
| --- | --- | --- | --- | --- | --- | --- | --- | --- | --- | --- | --- | --- | --- | --- | --- | --- | --- | --- | --- | --- | --- |
| 2.05 | 0 | 0 | 0 | 0 | 0 | 0 | 0 | 0 | 0 | 0 | 0 | 0 | 0.08 | 0 | 0 | 0 | 0 | 0 | 0 | 0 | 0 |
| 2.15 | 0 | 0 | 0 | 0 | 0 | 0 | 0 | 0 | 0 | 0 | 0 | 0.02 | 1.38 | 0 | 0 | 0 | 0.04 | 0 | 0 | 0 | 0 |
| 2.25 | 0 | 0 | 0 | 0 | 0 | 0 | 0 | 0 | 0 | 0 | 0 | 0.15 | 4.57 | 0 | 0 | 0 | 1.31 | 0.30 | 0 | 0 | 0 |
| 2.35 | 0 | 0 | 0 | 0.02 | 0 | 0 | 0 | 0 | 0 | 0 | 0 | 0.49 | 5.78 | 0.03 | 0 | 0 | 7.60 | 2.60 | 0 | 0 | 0 |
| 2.45 | 0 | 0 | 0 | 0.19 | 0 | 0 | 0 | 0 | 0.02 | 0 | 0 | 1.28 | 4.73 | 0.03 | 0.05 | 0 | 11.12 | 5.57 | 0 | 0 | 0 |
| 2.55 | 0 | 0 | 0.03 | 0.84 | 0 | 0 | 0 | 0 | 0.40 | 0 | 0 | 1.63 | 2.84 | 0.17 | 0.12 | 0 | 7.52 | 5.01 | 0 | 0.04 | 0 |
| 2.65 | 0 | 0 | 0.06 | 2.02 | 0.08 | 0 | 0 | 0 | 2.50 | 0 | 0 | 2.04 | 1.72 | 0.64 | 0.23 | 0 | 2.72 | 3.22 | 0 | 0.08 | 0 |
| 2.75 | 0 | 0 | 0.13 | 3.02 | 0.17 | 0.01 | 0 | 0 | 5.03 | 0 | 0 | 2.23 | 1.12 | 0.98 | 0.40 | 0 | 0.53 | 2.13 | 0 | 0.26 | 0 |
| 2.85 | 0.03 | 0 | 0.19 | 3.47 | 0.18 | 0.01 | 0 | 0.19 | 7.00 | 0 | 0 | 1.76 | 0.91 | 0.88 | 0.52 | 0 | 0.21 | 1.47 | 0 | 0.21 | 0 |
| 2.95 | 0 | 0 | 0.34 | 3.35 | 0.30 | 0.02 | 0 | 0.30 | 6.03 | 0 | 0 | 2.05 | 0.78 | 0.99 | 0.51 | 0.01 | 0.06 | 1.22 | 0 | 0.29 | 0 |
| 3.05 | 0.03 | 0 | 0.45 | 2.79 | 0.46 | 0.07 | 0 | 0.48 | 3.79 | 0 | 0 | 1.72 | 0.65 | 1.30 | 0.59 | 0.06 | 0.12 | 1.10 | 0 | 0.57 | 0 |
| 3.15 | 0.06 | 0 | 0.63 | 2.32 | 0.58 | 0.11 | 0 | 1.02 | 2.72 | 0 | 0 | 1.69 | 0.58 | 1.46 | 0.66 | 0.19 | 0.16 | 0.95 | 0 | 0.59 | 0.02 |
| 3.25 | 0.11 | 0 | 0.83 | 1.84 | 0.62 | 0.14 | 0 | 0.81 | 1.49 | 0 | 0 | 1.43 | 0.53 | 1.49 | 0.71 | 0.39 | 0.21 | 0.82 | 0 | 0.61 | 0.02 |
| 3.35 | 0.16 | 0.13 | 0.99 | 1.52 | 0.90 | 0.36 | 0 | 1.16 | 0.91 | 0.15 | 0.15 | 1.51 | 0.61 | 1.38 | 0.91 | 0.71 | 0.21 | 0.79 | 0 | 0.52 | 0.17 |
| 3.45 | 0.24 | 0.19 | 1.25 | 1.20 | 1.37 | 0.49 | 0 | 2.10 | 0.72 | 0 | 0.14 | 1.38 | 0.57 | 1.41 | 1.04 | 1.01 | 0.31 | 0.69 | 0 | 0.82 | 0.19 |
| 3.55 | 0.33 | 0.35 | 1.30 | 1.02 | 1.39 | 0.62 | 0 | 1.24 | 0.39 | 0.39 | 0.31 | 1.62 | 0.60 | 1.72 | 1.03 | 1.27 | 0.38 | 0.66 | 0 | 1.18 | 0.38 |
| 3.65 | 0.35 | 0.67 | 1.28 | 0.82 | 1.77 | 0.92 | 0 | 1.21 | 0.34 | 1.26 | 0.46 | 1.55 | 0.62 | 1.65 | 1.19 | 1.53 | 0.35 | 0.63 | 0 | 0.98 | 0.42 |
| 3.75 | 0.49 | 0.98 | 1.34 | 0.75 | 2.03 | 0.91 | 0 | 1.59 | 0.27 | 0.95 | 0.40 | 1.23 | 0.62 | 1.70 | 1.18 | 1.70 | 0.50 | 0.57 | 0 | 1.13 | 0.48 |
| 3.85 | 0.72 | 1.31 | 1.38 | 0.67 | 1.93 | 1.39 | 0 | 1.81 | 0.22 | 1.48 | 0.87 | 1.39 | 0.64 | 1.75 | 1.07 | 1.83 | 0.53 | 0.61 | 0 | 1.74 | 0.51 |
| 3.95 | 0.83 | 1.77 | 1.45 | 0.69 | 2.10 | 1.50 | 0 | 1.43 | 0.20 | 1.29 | 0.93 | 1.22 | 0.72 | 1.53 | 1.11 | 1.97 | 0.47 | 0.62 | 0 | 1.56 | 0.66 |
| 4.05 | 1.03 | 1.82 | 1.45 | 0.63 | 1.97 | 1.57 | 0 | 1.57 | 0.24 | 1.95 | 1.02 | 1.23 | 0.68 | 1.34 | 1.14 | 1.92 | 0.54 | 0.60 | 0 | 1.54 | 0.75 |
| 4.15 | 1.03 | 1.88 | 1.42 | 0.61 | 2.26 | 1.76 | 0 | 1.71 | 0.24 | 2.53 | 1.36 | 1.13 | 0.74 | 1.33 | 1.02 | 1.92 | 0.49 | 0.64 | 0 | 1.58 | 0.66 |
| 4.25 | 1.05 | 2.29 | 1.43 | 0.58 | 1.98 | 1.72 | 0 | 1.41 | 0.20 | 1.77 | 1.45 | 1.08 | 0.74 | 1.35 | 1.05 | 1.85 | 0.54 | 0.65 | 0 | 1.25 | 1.01 |
| 4.35 | 1.17 | 2.88 | 1.41 | 0.59 | 1.63 | 1.64 | 0 | 1.30 | 0.23 | 1.51 | 1.18 | 1.26 | 0.77 | 1.02 | 1.06 | 1.72 | 0.49 | 0.64 | 0 | 1.36 | 0.91 |
| 4.45 | 1.31 | 2.37 | 1.33 | 0.61 | 1.87 | 1.67 | 0 | 1.19 | 0.30 | 0.85 | 1.52 | 1.04 | 0.85 | 0.94 | 1.07 | 1.63 | 0.60 | 0.67 | 0.08 | 1.12 | 0.99 |
| 4.55 | 1.16 | 2.31 | 1.34 | 0.61 | 1.60 | 1.55 | 0 | 1.06 | 0.31 | 0.57 | 1.19 | 1.00 | 0.83 | 1.12 | 0.98 | 1.45 | 0.62 | 0.70 | 0.16 | 0.94 | 0.99 |
| 4.65 | 1.40 | 2.37 | 1.19 | 0.63 | 1.39 | 1.58 | 0.62 | 1.16 | 0.33 | 0.62 | 1.09 | 0.90 | 0.90 | 0.85 | 0.91 | 1.35 | 0.80 | 0.71 | 0 | 1.09 | 1.03 |
| 4.75 | 1.35 | 2.38 | 1.27 | 0.71 | 1.22 | 1.43 | 0 | 1.11 | 0.57 | 0.74 | 1.09 | 0.90 | 0.93 | 0.92 | 0.98 | 1.24 | 0.75 | 0.78 | 0.07 | 0.94 | 0.86 |
| 4.85 | 1.35 | 2.30 | 1.20 | 0.70 | 1.22 | 1.52 | 0 | 1.03 | 0.56 | 0.65 | 0.97 | 0.88 | 0.95 | 0.78 | 0.90 | 1.16 | 0.82 | 0.77 | 0.07 | 0.89 | 1.02 |
| 4.95 | 1.38 | 2.22 | 1.17 | 0.72 | 1.09 | 1.46 | 0.27 | 0.99 | 0.64 | 0.69 | 1.25 | 0.89 | 0.99 | 0.65 | 0.86 | 1.04 | 0.89 | 0.86 | 0.07 | 0.95 | 1.07 |
| 5.05 | 1.39 | 1.94 | 1.13 | 0.78 | 1.05 | 1.27 | 0 | 0.80 | 0.66 | 0.99 | 1.27 | 0.77 | 0.99 | 0.82 | 0.86 | 0.86 | 0.97 | 0.87 | 0.33 | 0.89 | 1.00 |
| 5.15 | 1.28 | 1.56 | 1.08 | 0.81 | 1.02 | 1.21 | 0.26 | 0.83 | 0.79 | 0.95 | 1.14 | 0.83 | 1.05 | 0.70 | 0.90 | 0.77 | 1.11 | 0.93 | 0.31 | 0.84 | 1.15 |
| 5.25 | 1.29 | 1.56 | 1.01 | 0.87 | 0.85 | 1.27 | 0.49 | 0.76 | 0.85 | 0.73 | 0.95 | 0.75 | 1.08 | 0.78 | 0.91 | 0.72 | 1.08 | 0.99 | 0.18 | 0.64 | 0.87 |
| 5.35 | 1.37 | 1.71 | 0.99 | 0.90 | 0.92 | 1.18 | 0.71 | 0.59 | 0.87 | 0.29 | 1.04 | 0.91 | 1.13 | 0.82 | 0.84 | 0.68 | 1.22 | 1.02 | 0.35 | 0.73 | 0.98 |
| 5.45 | 1.23 | 2.12 | 0.98 | 0.91 | 0.85 | 1.10 | 0.45 | 0.56 | 1.04 | 0.62 | 0.73 | 0.91 | 1.17 | 0.96 | 0.90 | 0.70 | 1.29 | 1.07 | 0.06 | 0.70 | 0.92 |
| 5.55 | 1.20 | 1.31 | 0.88 | 0.98 | 0.73 | 0.94 | 0.87 | 0.63 | 1.07 | 0.60 | 0.80 | 0.91 | 1.15 | 0.90 | 0.91 | 0.71 | 1.39 | 1.13 | 0.54 | 0.63 | 0.93 |
| 5.65 | 1.30 | 1.33 | 0.89 | 1.04 | 0.75 | 1.00 | 1.06 | 0.64 | 1.16 | 0.74 | 0.98 | 0.88 | 1.22 | 0.89 | 0.88 | 0.69 | 1.38 | 1.16 | 0.73 | 0.94 | 0.95 |
| 5.75 | 1.00 | 1.37 | 0.82 | 1.07 | 0.64 | 1.00 | 0.20 | 0.56 | 1.16 | 0.46 | 0.96 | 0.96 | 1.20 | 1.16 | 0.90 | 0.73 | 1.29 | 1.17 | 0.56 | 0.79 | 0.96 |
| 5.85 | 1.04 | 1.07 | 0.81 | 1.13 | 0.67 | 0.88 | 0.59 | 0.47 | 1.28 | 0.49 | 0.83 | 0.93 | 1.24 | 0.86 | 0.89 | 0.71 | 1.41 | 1.25 | 0.49 | 0.87 | 1.00 |
| 5.95 | 1.04 | 0.91 | 0.84 | 1.17 | 0.76 | 0.85 | 0.38 | 0.65 | 1.28 | 0.57 | 0.71 | 0.93 | 1.23 | 1.03 | 0.92 | 0.72 | 1.42 | 1.21 | 0.57 | 0.65 | 0.93 |

At 880 K:

| r (Å) | Na–Na | Na–Ca | Na–Cu | Na–Br | Na–Pd | Na–Hg | Ca–Ca | Ca–Cu | Ca–Br | Ca–Pd | Ca–Hg | Cu–Cu | Cu–Br | Cu–Pd | Cu–Hg | Br–Br | Br–Pd | Br–Hg | Pd–Pd | Pd–Hg | Hg–Hg |
| --- | --- | --- | --- | --- | --- | --- | --- | --- | --- | --- | --- | --- | --- | --- | --- | --- | --- | --- | --- | --- | --- |
| 2.05 | 0 | 0 | 0 | 0 | 0 | 0 | 0 | 0 | 0 | 0 | 0 | 0 | 0.07 | 0 | 0 | 0 | 0 | 0 | 0 | 0 | 0 |
| 2.15 | 0 | 0 | 0 | 0 | 0 | 0 | 0 | 0 | 0 | 0 | 0 | 0.02 | 1.55 | 0 | 0 | 0 | 0 | 0 | 0 | 0 | 0 |
| 2.25 | 0 | 0 | 0 | 0 | 0 | 0 | 0 | 0 | 0 | 0 | 0 | 0.16 | 4.80 | 0 | 0 | 0 | 1.28 | 0.32 | 0 | 0 | 0 |
| 2.35 | 0 | 0 | 0 | 0.03 | 0 | 0 | 0 | 0 | 0 | 0 | 0 | 0.61 | 6.04 | 0 | 0.05 | 0 | 7.49 | 2.75 | 0 | 0 | 0 |
| 2.45 | 0 | 0 | 0.02 | 0.24 | 0 | 0 | 0 | 0 | 0.09 | 0 | 0 | 1.25 | 4.42 | 0.25 | 0.07 | 0 | 11.71 | 5.51 | 0 | 0 | 0 |
| 2.55 | 0 | 0 | 0.04 | 0.95 | 0 | 0 | 0 | 0 | 0.57 | 0 | 0 | 1.36 | 2.84 | 0.50 | 0.16 | 0 | 7.28 | 5.19 | 0 | 0 | 0 |
| 2.65 | 0 | 0 | 0.10 | 2.18 | 0.05 | 0 | 0 | 0 | 2.44 | 0 | 0 | 1.89 | 1.73 | 0.82 | 0.36 | 0 | 2.86 | 3.30 | 0 | 0.16 | 0 |
| 2.75 | 0 | 0 | 0.15 | 2.96 | 0.05 | 0 | 0 | 0.15 | 5.32 | 0 | 0 | 1.88 | 1.18 | 1.23 | 0.39 | 0 | 0.80 | 2.17 | 0 | 0.04 | 0 |
| 2.85 | 0 | 0 | 0.27 | 3.26 | 0.16 | 0.02 | 0 | 0 | 6.15 | 0 | 0 | 2.10 | 0.80 | 1.31 | 0.45 | 0 | 0.25 | 1.59 | 0 | 0.21 | 0 |
| 2.95 | 0.02 | 0 | 0.49 | 3.16 | 0.17 | 0.04 | 0 | 0.39 | 5.81 | 0 | 0 | 1.69 | 0.68 | 1.69 | 0.53 | 0.01 | 0.09 | 1.14 | 0 | 0.13 | 0 |
| 3.05 | 0.05 | 0 | 0.62 | 2.73 | 0.37 | 0.05 | 0 | 0.49 | 4.08 | 0.18 | 0.06 | 1.67 | 0.68 | 1.46 | 0.59 | 0.07 | 0.13 | 1.05 | 0.19 | 0.28 | 0 |
| 3.15 | 0.05 | 0 | 0.78 | 2.28 | 0.65 | 0.15 | 0 | 0.54 | 2.63 | 0.52 | 0.06 | 1.48 | 0.57 | 1.63 | 0.79 | 0.21 | 0.21 | 0.90 | 0 | 0.29 | 0.06 |
| 3.25 | 0.12 | 0.07 | 0.91 | 1.80 | 0.85 | 0.25 | 0 | 0.79 | 1.65 | 1.63 | 0 | 1.45 | 0.57 | 1.32 | 0.85 | 0.45 | 0.21 | 0.78 | 0 | 0.38 | 0.07 |
| 3.35 | 0.17 | 0.03 | 1.05 | 1.46 | 1.01 | 0.46 | 0 | 0.98 | 1.21 | 1.23 | 0.35 | 1.50 | 0.55 | 1.54 | 0.90 | 0.72 | 0.31 | 0.73 | 0.31 | 0.36 | 0.12 |
| 3.45 | 0.25 | 0.03 | 1.22 | 1.24 | 1.25 | 0.52 | 0 | 0.84 | 0.86 | 2.01 | 0.29 | 1.17 | 0.57 | 1.46 | 0.96 | 1.04 | 0.32 | 0.71 | 0.72 | 0.41 | 0.22 |
| 3.55 | 0.37 | 0.24 | 1.40 | 1.01 | 1.33 | 0.73 | 0 | 1.06 | 0.52 | 3.12 | 0.18 | 1.33 | 0.56 | 1.64 | 1.04 | 1.31 | 0.37 | 0.64 | 0.68 | 0.48 | 0.27 |
| 3.65 | 0.43 | 0.31 | 1.46 | 0.94 | 1.62 | 0.90 | 0 | 1.35 | 0.47 | 3.87 | 0.77 | 1.34 | 0.57 | 1.49 | 1.08 | 1.50 | 0.40 | 0.61 | 1.70 | 0.92 | 0.34 |
| 3.75 | 0.60 | 0.62 | 1.40 | 0.79 | 1.74 | 1.17 | 0.48 | 0.78 | 0.43 | 4.27 | 0.94 | 1.24 | 0.63 | 1.60 | 1.10 | 1.66 | 0.50 | 0.61 | 0.97 | 0.81 | 0.39 |
| 3.85 | 0.63 | 0.77 | 1.48 | 0.69 | 1.87 | 1.32 | 0.46 | 1.42 | 0.35 | 4.74 | 1.19 | 1.29 | 0.69 | 1.27 | 1.18 | 1.80 | 0.52 | 0.64 | 1.85 | 0.93 | 0.73 |
| 3.95 | 0.95 | 0.98 | 1.54 | 0.69 | 2.13 | 1.47 | 1.32 | 1.08 | 0.28 | 4.95 | 1.17 | 1.15 | 0.69 | 1.33 | 1.27 | 1.85 | 0.47 | 0.59 | 1.87 | 0.97 | 0.88 |
| 4.05 | 0.91 | 0.86 | 1.47 | 0.65 | 1.99 | 1.47 | 0.85 | 1.28 | 0.28 | 3.99 | 1.01 | 1.18 | 0.70 | 1.04 | 1.22 | 1.86 | 0.50 | 0.59 | 1.56 | 0.86 | 0.80 |
| 4.15 | 1.11 | 1.31 | 1.55 | 0.62 | 1.78 | 1.69 | 2.81 | 1.09 | 0.35 | 4.49 | 1.23 | 1.06 | 0.72 | 1.20 | 1.09 | 1.80 | 0.56 | 0.63 | 1.70 | 0.77 | 0.95 |
| 4.25 | 1.06 | 1.50 | 1.41 | 0.60 | 1.65 | 1.70 | 1.52 | 1.36 | 0.25 | 3.24 | 1.77 | 1.08 | 0.75 | 1.06 | 1.01 | 1.78 | 0.44 | 0.63 | 0.77 | 0.95 | 0.73 |
| 4.35 | 1.14 | 1.55 | 1.51 | 0.60 | 1.50 | 1.60 | 1.08 | 1.41 | 0.37 | 4.08 | 1.63 | 1.02 | 0.81 | 0.75 | 1.07 | 1.72 | 0.56 | 0.64 | 0.64 | 0.77 | 0.92 |
| 4.45 | 1.31 | 1.35 | 1.47 | 0.62 | 1.55 | 1.63 | 1.75 | 1.45 | 0.44 | 1.74 | 1.56 | 0.99 | 0.84 | 0.76 | 0.96 | 1.58 | 0.63 | 0.63 | 0.44 | 0.82 | 0.96 |
| 4.55 | 1.22 | 1.93 | 1.41 | 0.68 | 1.42 | 1.57 | 1.98 | 1.09 | 0.34 | 1.58 | 1.33 | 0.89 | 0.85 | 0.67 | 0.97 | 1.47 | 0.57 | 0.71 | 0.34 | 0.85 | 1.22 |
| 4.65 | 1.22 | 1.63 | 1.30 | 0.65 | 1.48 | 1.60 | 0.31 | 1.13 | 0.40 | 0.96 | 1.41 | 1.00 | 0.83 | 0.74 | 0.86 | 1.34 | 0.66 | 0.69 | 0.40 | 0.81 | 1.03 |
| 4.75 | 1.29 | 1.46 | 1.26 | 0.69 | 1.40 | 1.61 | 0.91 | 1.03 | 0.53 | 1.22 | 0.99 | 0.85 | 0.94 | 0.65 | 0.96 | 1.28 | 0.78 | 0.78 | 0.15 | 0.56 | 1.05 |
| 4.85 | 1.39 | 1.43 | 1.24 | 0.71 | 1.05 | 1.46 | 0.29 | 1.25 | 0.54 | 1.24 | 1.14 | 0.87 | 0.94 | 0.55 | 0.82 | 1.21 | 0.82 | 0.76 | 0.29 | 0.62 | 0.95 |
| 4.95 | 1.33 | 1.45 | 1.24 | 0.74 | 1.11 | 1.41 | 0 | 0.97 | 0.53 | 0.91 | 1.12 | 0.91 | 0.98 | 0.59 | 0.88 | 1.05 | 0.95 | 0.85 | 0.28 | 0.69 | 1.01 |
| 5.05 | 1.24 | 1.36 | 1.16 | 0.78 | 1.03 | 1.36 | 0.27 | 0.96 | 0.61 | 0.27 | 0.97 | 0.88 | 1.01 | 0.70 | 0.86 | 0.91 | 1.00 | 0.82 | 0.27 | 0.72 | 0.94 |
| 5.15 | 1.23 | 1.91 | 1.08 | 0.79 | 0.87 | 1.25 | 0.26 | 0.79 | 0.72 | 0.58 | 0.93 | 0.87 | 1.02 | 0.70 | 0.83 | 0.82 | 1.05 | 0.94 | 0.52 | 0.87 | 0.99 |
| 5.25 | 1.28 | 1.39 | 1.10 | 0.84 | 0.92 | 1.23 | 0 | 0.75 | 0.88 | 0.50 | 1.19 | 0.81 | 1.08 | 0.80 | 0.88 | 0.77 | 1.20 | 0.96 | 0.44 | 0.70 | 0.98 |
| 5.35 | 1.18 | 1.72 | 1.09 | 0.91 | 0.86 | 1.20 | 0.24 | 0.68 | 0.99 | 0.60 | 0.94 | 0.90 | 1.13 | 0.77 | 0.87 | 0.73 | 1.17 | 1.05 | 0.54 | 0.82 | 1.08 |
| 5.45 | 1.30 | 1.45 | 0.98 | 0.92 | 0.70 | 1.14 | 0 | 0.78 | 1.06 | 0.64 | 1.00 | 0.91 | 1.14 | 0.75 | 0.91 | 0.72 | 1.31 | 1.02 | 0.64 | 0.86 | 0.93 |
| 5.55 | 1.12 | 1.39 | 0.95 | 0.97 | 0.79 | 1.02 | 0 | 0.60 | 1.12 | 0.67 | 1.23 | 0.89 | 1.13 | 0.76 | 0.81 | 0.73 | 1.47 | 1.11 | 0.50 | 0.80 | 1.08 |
| 5.65 | 1.15 | 1.26 | 0.92 | 1.02 | 0.71 | 1.05 | 0 | 0.68 | 1.19 | 0.43 | 0.68 | 0.90 | 1.19 | 0.74 | 0.82 | 0.72 | 1.44 | 1.15 | 0.81 | 0.74 | 1.00 |
| 5.75 | 1.13 | 1.26 | 0.97 | 1.07 | 0.75 | 0.90 | 0 | 0.75 | 1.28 | 0.73 | 0.85 | 0.90 | 1.19 | 0.74 | 0.83 | 0.72 | 1.43 | 1.17 | 0.62 | 0.87 | 0.98 |
| 5.85 | 1.03 | 1.16 | 0.87 | 1.09 | 0.80 | 0.98 | 0.40 | 0.67 | 1.27 | 0.55 | 0.90 | 0.94 | 1.24 | 0.86 | 0.94 | 0.72 | 1.38 | 1.21 | 0.91 | 1.05 | 0.95 |
| 5.95 | 1.01 | 1.17 | 0.87 | 1.14 | 0.73 | 0.97 | 0.20 | 0.81 | 1.33 | 0.68 | 0.81 | 0.97 | 1.21 | 0.81 | 0.87 | 0.72 | 1.35 | 1.25 | 0.63 | 0.96 | 0.95 |

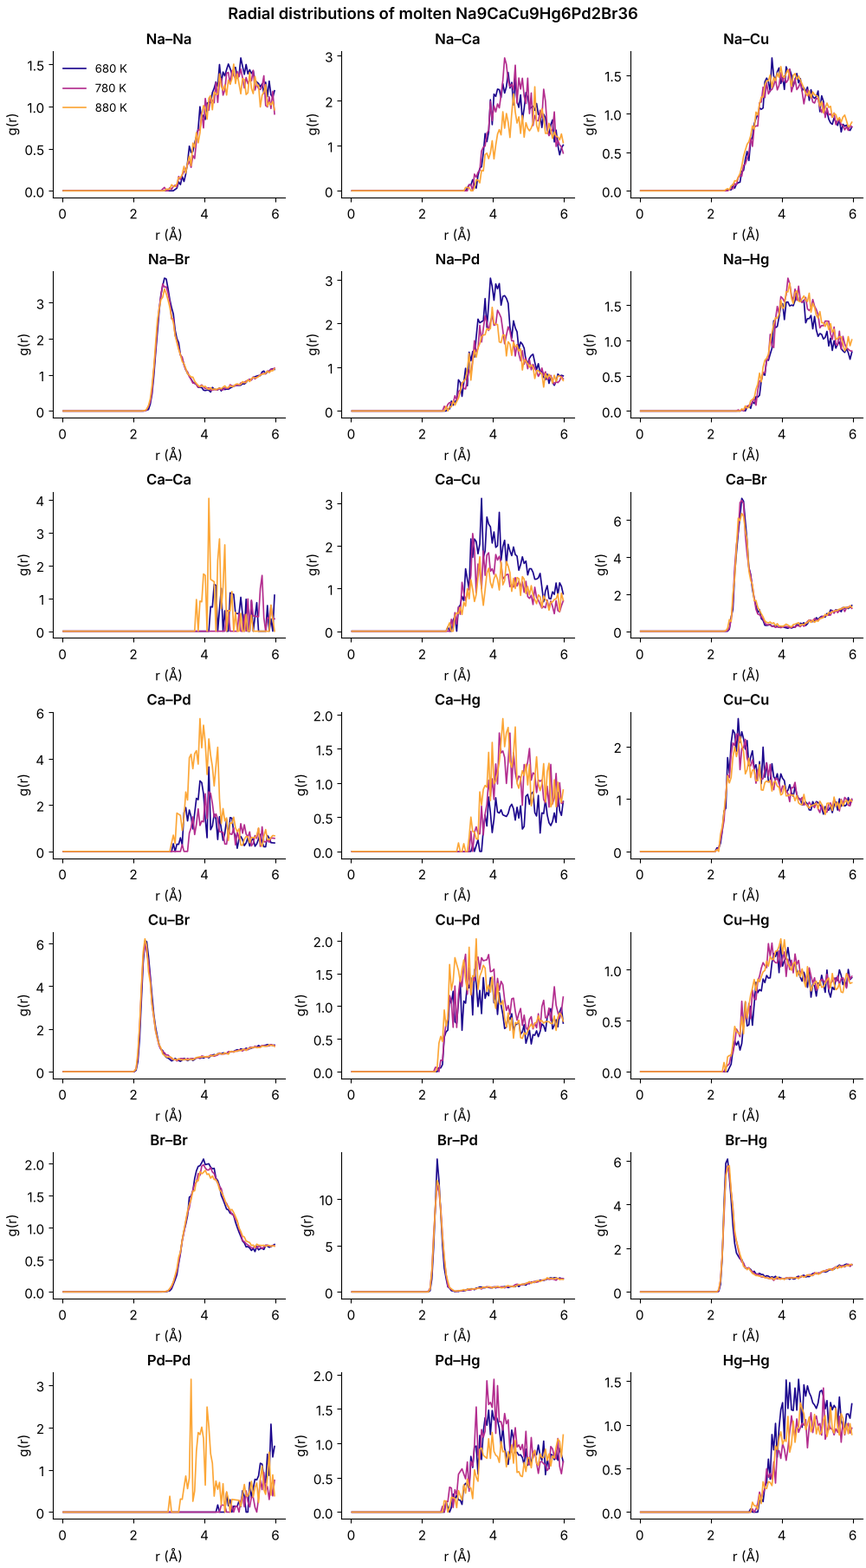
The radial distribution of each pair of elements in molten Na9CaCu9Hg6Pd2Br36, at 680, 780 and 880 K.

The number of neighbours is the integral of 4πr²ρ g(r) out to the minimum after the first peak, on the finer steps. A peak under 0.8 doesn't count, and a pair is left out unless g(r), smoothed, then falls to under 1 and under 0.6 of the peak within the range gathered.

| T (K) | Pair | Peak (Å) | Height | Minimum (Å) | Of the second round the first | Of the first round the second |
| --- | --- | --- | --- | --- | --- | --- |
| 680 | Na–Br | 2.88 | 3.7 | 4.10 | 5.83 | 1.46 |
| 780 | Na–Br | 2.83 | 3.5 | 4.30 | 6.07 | 1.52 |
| 880 | Na–Br | 2.88 | 3.4 | 4.35 | 6.04 | 1.51 |
| 680 | Na–Pd | 4.17 | 2.9 | 5.70 | 0.97 | 4.37 |
| 780 | Na–Pd | 4.12 | 2.3 | 5.80 | 0.82 | 3.68 |
| 880 | Na–Pd | 3.98 | 2.4 | 5.70 | 0.73 | 3.28 |
| 880 | Na–Hg | 4.23 | 1.8 | 5.80 | 2.34 | 3.51 |
| 680 | Ca–Ca | 4.28 | 1.4 | 4.65 | 0.04 | 0.04 |
| 780 | Ca–Ca | 5.62 | 1.7 | 5.80 | 0.08 | 0.08 |
| 680 | Ca–Cu | 3.83 | 2.7 | 5.65 | 4.36 | 0.48 |
| 880 | Ca–Cu | 3.88 | 1.5 | 5.60 | 2.55 | 0.28 |
| 680 | Ca–Br | 2.88 | 7.2 | 4.20 | 6.35 | 0.18 |
| 780 | Ca–Br | 2.88 | 7.1 | 3.95 | 5.97 | 0.17 |
| 880 | Ca–Br | 2.88 | 6.4 | 4.05 | 6.15 | 0.17 |
| 680 | Ca–Pd | 3.88 | 3.0 | 4.60 | 0.38 | 0.19 |
| 780 | Ca–Pd | 4.12 | 2.6 | 4.60 | 0.29 | 0.14 |
| 880 | Ca–Pd | 3.88 | 5.7 | 5.10 | 0.93 | 0.47 |
| 780 | Ca–Hg | 4.17 | 1.7 | 5.50 | 1.52 | 0.25 |
| 680 | Cu–Cu | 2.78 | 2.5 | 4.85 | 2.48 | 2.48 |
| 780 | Cu–Cu | 2.78 | 2.2 | 4.90 | 2.37 | 2.37 |
| 880 | Cu–Cu | 2.83 | 2.2 | 4.80 | 2.06 | 2.06 |
| 680 | Cu–Br | 2.33 | 6.1 | 3.35 | 3.55 | 0.89 |
| 780 | Cu–Br | 2.33 | 6.0 | 3.25 | 3.33 | 0.83 |
| 880 | Cu–Br | 2.33 | 6.2 | 3.45 | 3.53 | 0.88 |
| 680 | Cu–Pd | 3.48 | 1.6 | 5.10 | 0.42 | 1.88 |
| 880 | Cu–Pd | 2.93 | 1.7 | 4.90 | 0.42 | 1.91 |
| 680 | Br–Br | 3.98 | 2.1 | 5.45 | 11.69 | 11.69 |
| 780 | Br–Br | 3.98 | 2.0 | 5.40 | 11.18 | 11.18 |
| 680 | Br–Pd | 2.43 | 14.3 | 3.00 | 0.22 | 4.01 |
| 780 | Br–Pd | 2.43 | 11.5 | 3.00 | 0.22 | 4.01 |
| 880 | Br–Pd | 2.43 | 12.0 | 3.00 | 0.22 | 4.01 |
| 680 | Br–Hg | 2.48 | 6.1 | 4.15 | 0.90 | 5.38 |
| 780 | Br–Hg | 2.48 | 5.8 | 3.80 | 0.75 | 4.50 |
| 880 | Br–Hg | 2.53 | 5.8 | 4.05 | 0.82 | 4.91 |
| 880 | Pd–Pd | 3.93 | 2.0 | 4.75 | 0.25 | 0.25 |
| 680 | Pd–Hg | 3.98 | 1.5 | 5.60 | 1.59 | 0.53 |
| 780 | Pd–Hg | 4.03 | 1.9 | 5.50 | 1.65 | 0.55 |
| 880 | Pd–Hg | 3.98 | 1.2 | 4.80 | 0.70 | 0.23 |

## Diffusion

The mean squared displacement of Na, in Å²:

| Time (ps) | 680 K | 780 K | 880 K |
| --- | --- | --- | --- |
| 0.1 | 0.47 | 0.54 | 0.59 |
| 0.2 | 0.93 | 1.10 | 1.25 |
| 0.3 | 1.30 | 1.57 | 1.82 |
| 0.4 | 1.63 | 1.98 | 2.34 |
| 0.7 | 2.43 | 3.08 | 3.77 |
| 1.2 | 3.52 | 4.65 | 6.01 |
| 1.9 | 4.91 | 6.66 | 8.91 |
| 3.1 | 7.22 | 9.94 | 13.64 |
| 5.0 | 10.93 | 14.70 | 20.80 |
| 7.5 | 15.58 | 21.29 | 30.91 |
| 10.0 | 20.23 | 26.85 | 40.32 |
| 12.5 | 25.27 | 32.30 | 48.89 |
| 15.0 | 29.95 | 37.83 | 58.29 |
| 17.5 | 35.90 | 42.84 | 66.77 |
| 20.0 | 41.28 | 47.31 | 76.96 |

The mean squared displacement of Ca, in Å²:

| Time (ps) | 680 K | 780 K | 880 K |
| --- | --- | --- | --- |
| 0.1 | 0.19 | 0.21 | 0.26 |
| 0.2 | 0.31 | 0.35 | 0.44 |
| 0.3 | 0.45 | 0.50 | 0.65 |
| 0.4 | 0.54 | 0.60 | 0.80 |
| 0.7 | 0.80 | 0.90 | 1.25 |
| 1.2 | 1.16 | 1.30 | 1.96 |
| 1.9 | 1.56 | 1.78 | 2.91 |
| 3.1 | 2.29 | 2.57 | 4.46 |
| 5.0 | 3.15 | 3.78 | 6.89 |
| 7.5 | 4.29 | 5.20 | 10.60 |
| 10.0 | 5.25 | 6.40 | 15.05 |
| 12.5 | 5.95 | 7.60 | 19.11 |
| 15.0 | 6.43 | 8.78 | 23.50 |
| 17.5 | 6.58 | 9.23 | 26.67 |
| 20.0 | 7.47 | 9.93 | 29.59 |

The mean squared displacement of Cu, in Å²:

| Time (ps) | 680 K | 780 K | 880 K |
| --- | --- | --- | --- |
| 0.1 | 0.19 | 0.22 | 0.24 |
| 0.2 | 0.56 | 0.67 | 0.73 |
| 0.3 | 0.96 | 1.16 | 1.26 |
| 0.4 | 1.30 | 1.58 | 1.72 |
| 0.7 | 2.03 | 2.57 | 2.87 |
| 1.2 | 3.05 | 3.93 | 4.54 |
| 1.9 | 4.34 | 5.66 | 6.72 |
| 3.1 | 6.42 | 8.45 | 10.17 |
| 5.0 | 9.80 | 12.58 | 15.48 |
| 7.5 | 14.10 | 18.04 | 23.02 |
| 10.0 | 18.33 | 23.10 | 30.64 |
| 12.5 | 22.54 | 28.37 | 38.28 |
| 15.0 | 26.68 | 33.63 | 46.26 |
| 17.5 | 29.91 | 39.34 | 53.83 |
| 20.0 | 33.99 | 44.71 | 60.10 |

The mean squared displacement of Br, in Å²:

| Time (ps) | 680 K | 780 K | 880 K |
| --- | --- | --- | --- |
| 0.1 | 0.15 | 0.17 | 0.19 |
| 0.2 | 0.39 | 0.45 | 0.51 |
| 0.3 | 0.62 | 0.72 | 0.83 |
| 0.4 | 0.80 | 0.94 | 1.12 |
| 0.7 | 1.23 | 1.49 | 1.85 |
| 1.2 | 1.79 | 2.22 | 2.90 |
| 1.9 | 2.40 | 3.10 | 4.21 |
| 3.1 | 3.34 | 4.48 | 6.16 |
| 5.0 | 4.75 | 6.64 | 9.14 |
| 7.5 | 6.54 | 9.42 | 13.39 |
| 10.0 | 8.23 | 11.94 | 17.39 |
| 12.5 | 9.87 | 14.55 | 21.20 |
| 15.0 | 11.49 | 17.14 | 25.31 |
| 17.5 | 13.21 | 19.46 | 29.33 |
| 20.0 | 14.94 | 21.73 | 33.08 |

The mean squared displacement of Pd, in Å²:

| Time (ps) | 680 K | 780 K | 880 K |
| --- | --- | --- | --- |
| 0.1 | 0.08 | 0.10 | 0.10 |
| 0.2 | 0.19 | 0.22 | 0.25 |
| 0.3 | 0.26 | 0.30 | 0.34 |
| 0.4 | 0.36 | 0.41 | 0.46 |
| 0.7 | 0.59 | 0.70 | 0.82 |
| 1.2 | 0.85 | 1.08 | 1.32 |
| 1.9 | 1.19 | 1.51 | 1.96 |
| 3.1 | 1.64 | 2.16 | 2.93 |
| 5.0 | 2.25 | 3.35 | 4.38 |
| 7.5 | 2.88 | 5.09 | 6.80 |
| 10.0 | 3.65 | 6.81 | 8.87 |
| 12.5 | 4.50 | 8.54 | 10.91 |
| 15.0 | 5.44 | 10.48 | 12.65 |
| 17.5 | 6.43 | 12.21 | 14.33 |
| 20.0 | 7.56 | 13.20 | 16.08 |

The mean squared displacement of Hg, in Å²:

| Time (ps) | 680 K | 780 K | 880 K |
| --- | --- | --- | --- |
| 0.1 | 0.07 | 0.08 | 0.09 |
| 0.2 | 0.23 | 0.27 | 0.31 |
| 0.3 | 0.45 | 0.53 | 0.59 |
| 0.4 | 0.68 | 0.80 | 0.91 |
| 0.7 | 1.29 | 1.56 | 1.81 |
| 1.2 | 2.03 | 2.51 | 3.07 |
| 1.9 | 2.79 | 3.55 | 4.58 |
| 3.1 | 3.94 | 5.13 | 6.81 |
| 5.0 | 5.84 | 7.71 | 10.37 |
| 7.5 | 8.09 | 11.43 | 15.57 |
| 10.0 | 9.87 | 15.10 | 20.14 |
| 12.5 | 11.57 | 18.43 | 24.88 |
| 15.0 | 13.48 | 21.78 | 29.87 |
| 17.5 | 15.45 | 24.91 | 33.97 |
| 20.0 | 17.07 | 27.23 | 38.28 |

D is a sixth of the slope between a tenth and four tenths of the run, with an error from resampling the atoms. The table has it in 10⁻⁵ cm²/s, which is a tenth of an Å²/ps.

| Element | 680 K | 780 K | 880 K |
| --- | --- | --- | --- |
| Na | 3.36 ± 0.40 | 3.61 ± 0.29 | 6.13 ± 0.78 |
| Ca | 0.44 ± 0.11 | 0.69 ± 0.15 | 2.58 ± 0.66 |
| Cu | 2.67 ± 0.32 | 3.55 ± 0.35 | 5.01 ± 0.62 |
| Br | 1.12 ± 0.07 | 1.68 ± 0.10 | 2.65 ± 0.13 |
| Pd | 0.59 ± 0.10 | 1.13 ± 0.30 | 1.28 ± 0.27 |
| Hg | 1.24 ± 0.20 | 2.19 ± 0.31 | 3.09 ± 0.41 |

## Ionic conductivity

If the ions moved independently with their nominal charges, σ would be Σ N q² D / (V kT), which is 16.02 S/cm when q is in e, D in Å²/ps, V in Å³ and kT in eV. At 680 K that is 16.02 × (36 × 1² × 0.3358 + 4 × 2² × 0.0445 + 36 × 1² × 0.2672 + 144 × 1² × 0.1121 + 8 × 2² × 0.0589 + 24 × 2² × 0.1235)/(8324 × 0.0586) = 1.72 S/cm. Ions that are bound in a complex move together and carry less. So the second value uses the growth of the squared total dipole, Σ q r, between 1 and 3 ps, in the place of 6 t Σ N q² D. Its error is from five blocks.

| T (K) | Independent (S/cm) | Dipole's growth over 6 t V (e²/Å ps) | Together (S/cm) |
| --- | --- | --- | --- |
| 680 | 1.72 ± 0.09 | 4.54e-3 ± 9.98e-4 | 1.24 ± 0.27 |
| 780 | 2.10 ± 0.11 | 4.08e-3 ± 6.94e-4 | 0.97 ± 0.17 |
| 880 | 2.80 ± 0.14 | 6.22e-3 ± 9.71e-4 | 1.31 ± 0.21 |

## Viscosity

The viscosity is V/kT times the integral of a shear stress's correlation with itself. Five independent shear stresses were followed, each in two halves of the run, and the error is the standard error of those ten. The table has the integral in mPa s against its upper limit.

| Limit (ps) | 680 K | 780 K | 880 K |
| --- | --- | --- | --- |
| 0.2 | 0.87 ± 0.05 | 0.73 ± 0.03 | 0.65 ± 0.04 |
| 0.4 | 1.15 ± 0.09 | 0.90 ± 0.05 | 0.83 ± 0.07 |
| 0.6 | 1.28 ± 0.11 | 0.97 ± 0.07 | 0.91 ± 0.09 |
| 0.8 | 1.38 ± 0.12 | 1.04 ± 0.08 | 0.96 ± 0.11 |
| 1.0 | 1.53 ± 0.13 | 1.04 ± 0.12 | 0.96 ± 0.12 |
| 1.2 | 1.69 ± 0.15 | 1.10 ± 0.14 | 0.94 ± 0.12 |
| 1.4 | 1.77 ± 0.16 | 1.11 ± 0.17 | 0.93 ± 0.14 |
| 1.6 | 1.83 ± 0.18 | 1.16 ± 0.19 | 0.94 ± 0.17 |
| 1.8 | 1.86 ± 0.19 | 1.23 ± 0.22 | 0.94 ± 0.18 |
| 2.0 | 1.92 ± 0.20 | 1.27 ± 0.24 | 0.93 ± 0.20 |
| 2.2 | 1.94 ± 0.22 | 1.28 ± 0.25 | 0.96 ± 0.22 |
| 2.4 | 2.02 ± 0.23 | 1.34 ± 0.27 | 1.00 ± 0.23 |
| 2.6 | 2.07 ± 0.25 | 1.40 ± 0.30 | 1.03 ± 0.22 |
| 2.8 | 2.21 ± 0.27 | 1.48 ± 0.33 | 1.08 ± 0.23 |
| 3.0 | 2.28 ± 0.27 | 1.55 ± 0.36 | 1.07 ± 0.24 |
| 3.2 | 2.33 ± 0.29 | 1.62 ± 0.36 | 1.05 ± 0.25 |
| 3.4 | 2.34 ± 0.31 | 1.67 ± 0.39 | 1.08 ± 0.25 |
| 3.6 | 2.40 ± 0.31 | 1.74 ± 0.40 | 1.12 ± 0.28 |
| 3.8 | 2.46 ± 0.32 | 1.75 ± 0.42 | 1.12 ± 0.31 |
| 4.0 | 2.58 ± 0.35 | 1.76 ± 0.44 | 1.11 ± 0.33 |

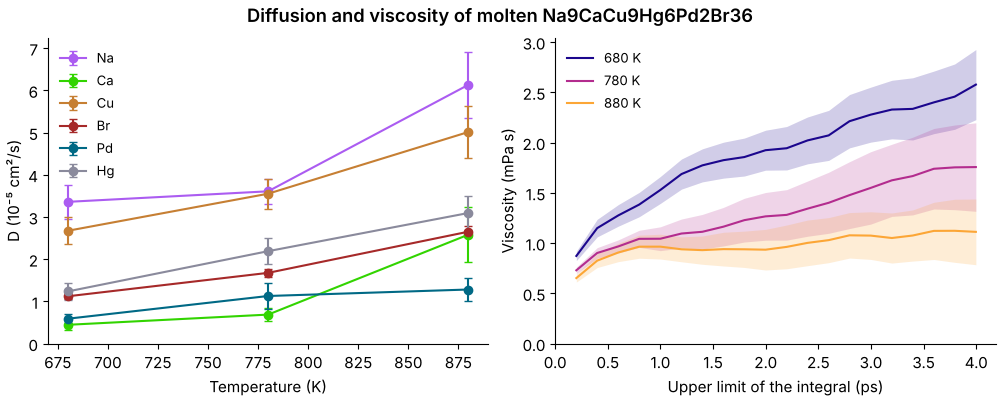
Each element's diffusion coefficient in molten Na9CaCu9Hg6Pd2Br36 against temperature (left), and the Green–Kubo integral of its shear stress with its standard error (right). Its noise grows with the limit, so a viscosity is read from the first stretch that rises by under 15%, if there is one, and leaves out any later drift.

Noise grows with the limit, so the value taken is the mean over the first stretch, from 0.6, 1, 1.4 or 2 ps to twice that, in which the integral rises by under 15%. Half that stretch's change is added to its error in quadrature. Failing such a stretch the last is used, and gives only a lower limit if the rise is larger than the error. At 680 K it is over 2.23 ± 0.43 mPa s, from 2 to 4 ps. At 780 K it is 1.04 ± 0.12 mPa s, from 0.6 to 1.2 ps. At 880 K it is 0.94 ± 0.11 mPa s, from 0.6 to 1.2 ps.
